# Isotope shifts of the vibrations: LiErAlPbBr9, polymorph F1

The nominal charges in LiErAlPbBr9 are Li +1, Er +3, Al +3, Pb +2 and Br -1.

The state of this polymorph that was run is F1-1.

The modes are from r²SCAN+rVV10, in our DFT code. The log of the vibrations tells of the 4f electrons.

Changing an isotope changes the masses and leaves the force constants alone, so the shifts show which atoms each line belongs to. The dynamical matrix was built again from the force constants that were calculated for the vibrations at Γ, with each of the elements below in turn given another mass, and modes were paired by the overlap of their eigenvectors. A star marks a pair whose squared overlap is under 0.7, where the new mass mixes neighbouring modes and the shift means little. The masses are physical constants.

| Element | Usual mass (amu) | Substituted mass (amu) |
| --- | --- | --- |
| Li | 6.940 | 6.015 |
| Br | 79.904 | 80.916 |

| cm⁻¹ | Symmetry | Li's share (%), and shift with ⁶Li (cm⁻¹) | Br's share (%), and shift with ⁸¹Br (cm⁻¹) |
| --- | --- | --- | --- |
| 21.9 | A | 0, 0.01 | 61, -0.08 |
| 23.7 | A | 1, 0.01 | 60, -0.09 |
| 24.4 | A | 0, 0.01 | 59, -0.09 |
| 27.1 | A | 0, 0.01 | 64, -0.11 |
| 34.8 | A | 0, 0.01 | 46, -0.10 |
| 38.0 | A | 2, 0.04 | 66, -0.16 |
| 38.7 | A | 1, 0.01 | 73, -0.18 |
| 41.5 | A | 0, 0.00 | 73, -0.19 |
| 44.2 | A | 1, 0.02 | 80, -0.22 |
| 46.9 | A | 1, 0.03 | 72, -0.21 |
| 47.8 | A | 1, 0.02 | 71, -0.22 |
| 48.7 | A | 0, 0.01 | 73, -0.22 |
| 50.3 | A | 0, 0.01 | 80, -0.25 |
| 51.4 | A | 2, 0.05 | 86, -0.28 |
| 53.1 | A | 0, 0.01 | 90, -0.30 |
| 55.4 | A | 1, 0.04 | 82, -0.29 |
| 58.2 | A | 0, 0.01 | 86, -0.32 |
| 59.8 | A | 0, 0.01 | 86, -0.32 |
| 60.2 | A | 1, 0.02 | 74, -0.28 |
| 62.6 | A | 1, 0.03 | 77, -0.30 |
| 64.8 | A | 1, 0.04 | 92, -0.37 |
| 65.7 | A | 1, 0.04 | 88, -0.36 |
| 66.9 | A | 1, 0.04 | 82, -0.34 |
| 67.9 | A | 2, 0.09 | 92, -0.39 |
| 71.8 | A | 0, 0.01 | 85, -0.38 |
| 73.7 | A | 0, 0.01 | 88, -0.41 |
| 74.9 | A | 1, 0.03 | 70, -0.33 |
| 76.5 | A | 0, 0.01 | 59, -0.30 |
| 76.7 | A | 0, 0.01 | 65, -0.30 |
| 78.5 | A | 0, 0.01 | 71, -0.35 |
| 85.3 | A | 0, 0.00 | 89, -0.47 |
| 86.2 | A | 1, 0.03 | 86, -0.47 |
| 89.0 | A | 1, 0.05 | 75, -0.43 |
| 89.8 | A | 0, 0.02 | 76, -0.42 |
| 94.7 | A | 1, 0.06 | 89, -0.53 |
| 95.4 | A | 1, 0.05 | 89, -0.53 |
| 104.6 | A | 1, 0.06 | 96, -0.63 |
| 106.9 | A | 0, 0.01 | 97, -0.65 |
| 108.5 | A | 0, 0.03 | 93, -0.63 |
| 109.7 | A | 0, 0.01 | 92, -0.63 |
| 113.8 | A | 0, 0.01 | 91, -0.65 |
| 115.3 | A | 0, 0.00 | 91, -0.66 |
| 117.0 | A | 0, 0.04 | 91, -0.67 |
| 119.6 | A | 0, 0.01 | 89, -0.67 |
| 121.8 | A | 0, 0.01 | 91, -0.70 |
| 124.1 | A | 0, 0.00 | 90, -0.70 |
| 128.7 | A | 1, 0.05 | 88, -0.71 |
| 130.8 | A | 0, 0.01 | 97, -0.80 |
| 133.1 | A | 8, 0.70 | 78, -0.65 |
| 136.0 | A | 2, 0.15 | 92, -0.79 |
| 138.8 | A | 0, 0.03 | 97, -0.85 |
| 139.6 | A | 1, 0.07 | 87, -0.76 |
| 150.0 | A | 25, 2.20 | 54, -0.51 |
| 156.3 | A | 2, 0.16 | 71, -0.70 |
| 158.0 | A | 2, 0.14 | 79, -0.78 |
| 160.7 | A | 0, 0.02 | 93, -0.94 |
| 164.6 | A | 1, 0.06 | 92, -0.95 |
| 169.7 | A | 23, 1.55 | 49, -0.52 |
| 174.6 | A | 16, 1.50 | 54, -0.59 |
| 177.0 | A | 19, 1.71* | 50, -0.56 |
| 179.4 | A | 7, 1.17* | 64, -0.72 |
| 186.3 | A | 36, 7.02 | 34, -0.40 |
| 195.2 | A | 73, 11.40 | 16, -0.19 |
| 206.7 | A | 0, 0.00 | 100, -1.29 |
| 208.4 | A | 0, 0.00 | 100, -1.31 |
| 230.2 | A | 88, 15.12 | 9, -0.12 |
| 250.0 | A | 88, 16.40 | 8, -0.13 |
| 264.6 | A | 86, 16.98 | 9, -0.15 |
| 270.1 | A | 93, 18.63 | 5, -0.08 |
| 362.4 | A | 2, 0.68 | 19, -0.43 |
| 378.0 | A | 0, 0.09 | 19, -0.44 |
| 392.6 | A | 0, 0.13 | 19, -0.46 |
| 398.2 | A | 1, 0.40 | 18, -0.45 |
| 422.1 | A | 0, 0.00 | 16, -0.42 |
| 432.0 | A | 0, 0.04 | 16, -0.44 |

For a small change of mass, or a mode that the element dominates, and unless the mode mixes with a near one of its own symmetry, a shift is close to ω[√(1 − s(1 − m/m′)) − 1], where m and m′ are the two masses and s is the element's share of the kinetic energy. That is exact for a diatomic molecule, and for any mode to first order in the change of mass. For the mode at 270 cm⁻¹ (A) with ⁶Li that is 270.1 × [√(1 − 0.930 × -0.1538) − 1] = 18.66 cm⁻¹, against 18.63 from the whole matrix. The shifts are harmonic, and leave out the change of volume and the disorder of a mixture of isotopes.

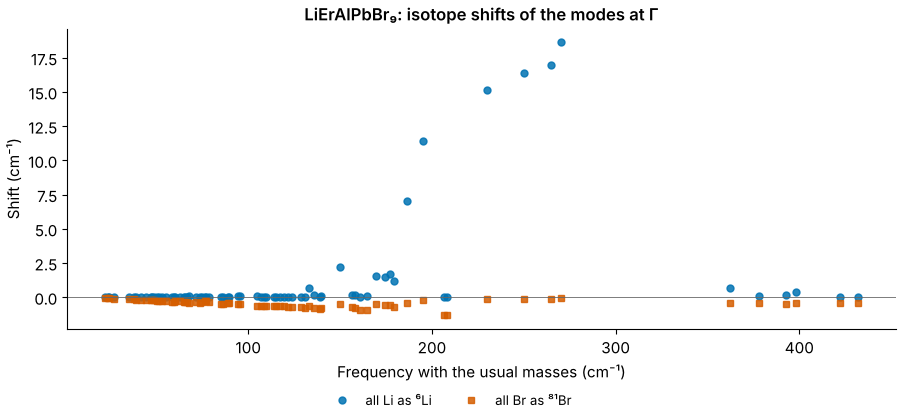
How far each real mode at Γ of polymorph F1 of LiErAlPbBr9 moves when all atoms of one element are given another isotope's mass.
